# The vibrations of K2Rb2AgHgAs6S18

The nominal charges in K2Rb2AgHgAs6S18 are K +1, Rb +1, Ag +1, Hg +1, As +5 and S -2. These are the harmonic vibrations of its low states, in a learned interatomic potential.

## S1, at 0.0 meV/atom

Harmonic phonons, in a supercell of 120 atoms: the mean frequency is 5.72 THz and the highest 15.03 THz.
At the few wave vectors tested for instability, no mode lies below 0.3i THz.
The zero-point energy is 35.5 meV/atom. The vibrational free energy is -28.6 meV/atom at 300 K and -352.3 at 900 K, with entropies of 4.42 and 7.58 k per atom.

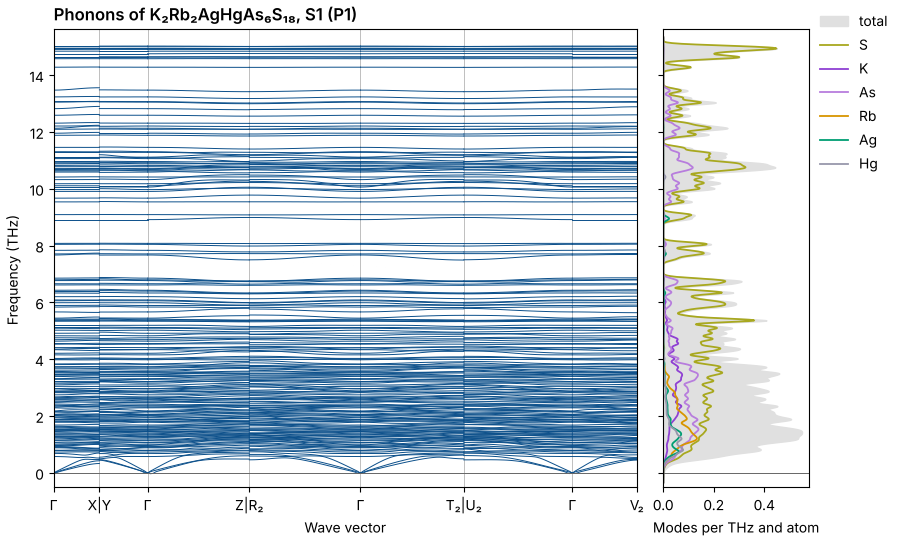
The phonon dispersion of S1, the lowest state, and its density of states by element, from finite displacements in a supercell of 960 atoms in the learned potential, with no splitting of longitudinal and transverse optical modes at Γ. No branch is imaginary by more than 0.1i THz. The top tenth of the frequency range, which ends near 15.0 THz, is 99% S by kinetic energy, and the lowest 15% of the modes are 29% S, 21% As and 19% Rb.

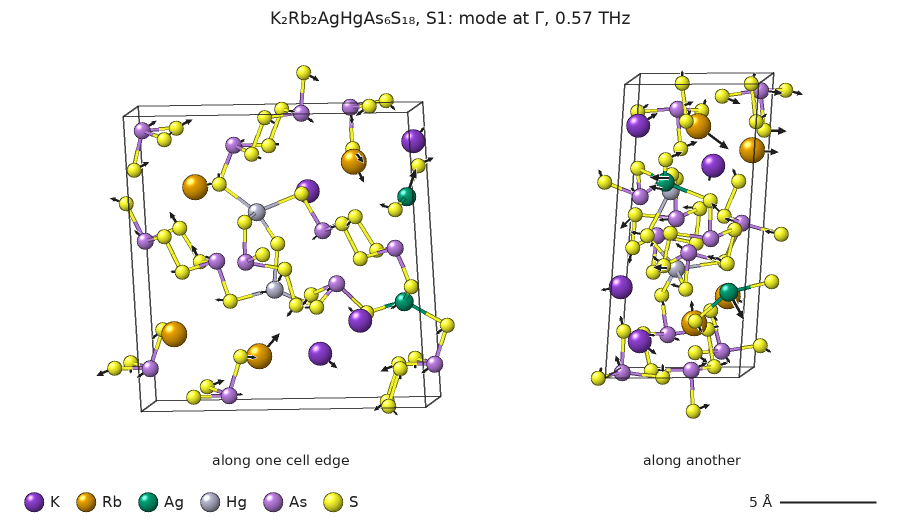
The lowest optical mode at Γ, in S1: 0.57 THz (19 cm⁻¹). By kinetic energy it is 27% S, 21% Rb, 18% As, 17% Hg and 13% Ag. The arrows give the atoms' displacements, much enlarged and seen along two edges of the cell. Those under 15% of the largest are left out.

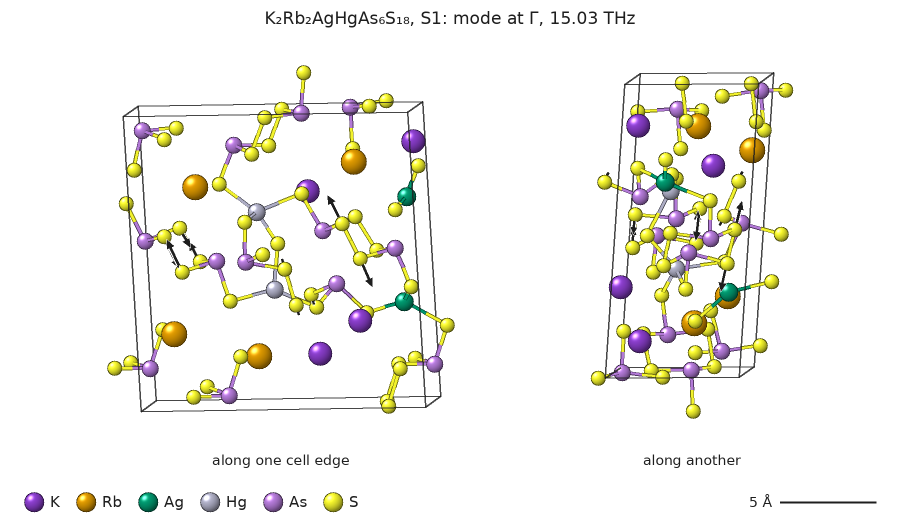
The highest mode at Γ, in S1: 15.03 THz (501 cm⁻¹). By kinetic energy it is 100% S. The arrows give the atoms' displacements, much enlarged and seen along two edges of the cell. Those under 15% of the largest are left out.

## S5, at +0.8 meV/atom

Harmonic phonons, in a supercell of 120 atoms: the mean frequency is 5.71 THz and the highest 15.29 THz.
At the few wave vectors tested for instability, no mode lies below 0.3i THz.
The zero-point energy is 35.4 meV/atom. The vibrational free energy is -28.3 meV/atom at 300 K and -351.4 at 900 K, with entropies of 4.40 and 7.57 k per atom.

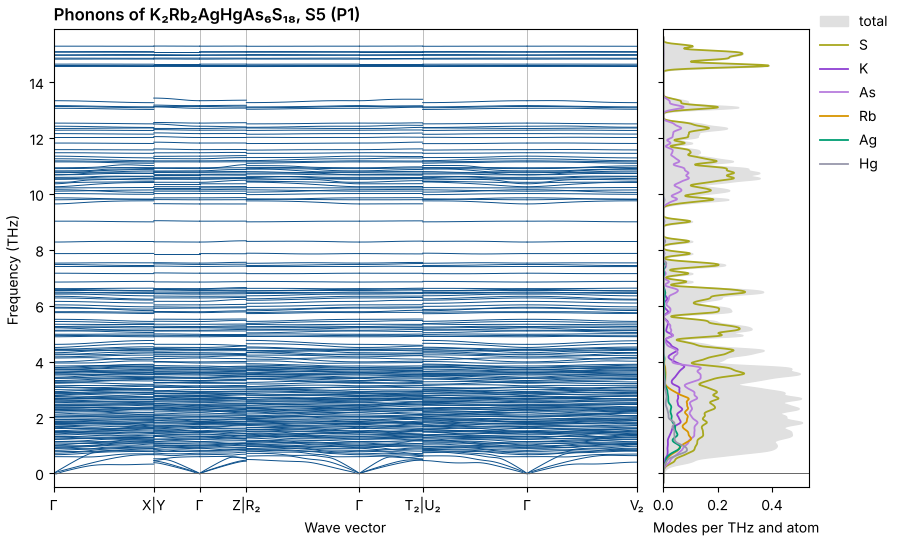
The phonon dispersion of S5, at +0.8 meV/atom, and its density of states by element, from finite displacements in a supercell of 960 atoms in the learned potential, with no splitting of longitudinal and transverse optical modes at Γ. No branch is imaginary by more than 0.1i THz. The top tenth of the frequency range, which ends near 15.3 THz, is 100% S by kinetic energy, and the lowest 15% of the modes are 31% S, 22% As and 17% Rb.

## S37, at +2.5 meV/atom

Harmonic phonons, in a supercell of 120 atoms: the mean frequency is 5.70 THz and the highest 15.08 THz.
At the few wave vectors tested for instability, no mode lies below 0.3i THz.
The zero-point energy is 35.4 meV/atom. The vibrational free energy is -29.4 meV/atom at 300 K and -354.7 at 900 K, with entropies of 4.45 and 7.61 k per atom.

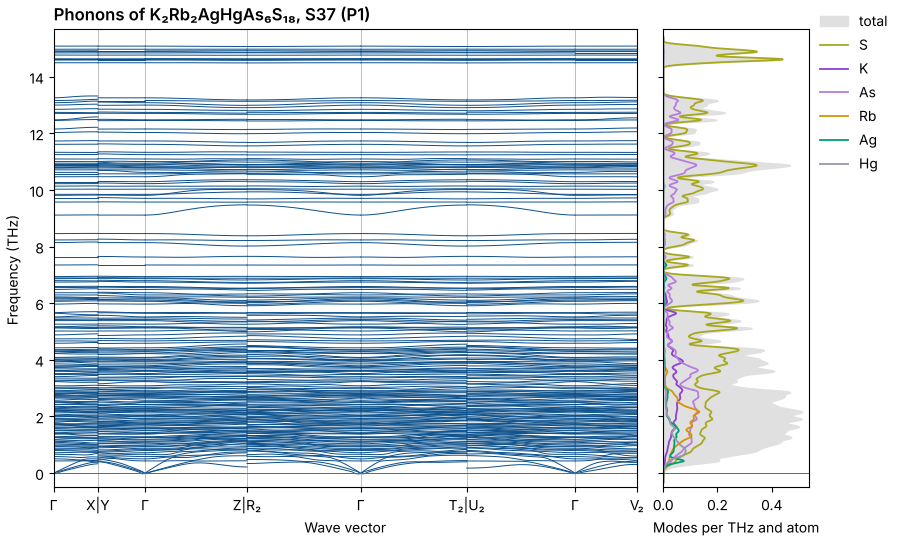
The phonon dispersion of S37, at +2.5 meV/atom, and its density of states by element, from finite displacements in a supercell of 960 atoms in the learned potential, with no splitting of longitudinal and transverse optical modes at Γ. No branch is imaginary by more than 0.1i THz. The top tenth of the frequency range, which ends near 15.1 THz, is 100% S by kinetic energy, and the lowest 15% of the modes are 31% S, 21% As and 15% Rb.
